# The search for the structures of Ce3Sc5Al8O24

The nominal charges in Ce3Sc5Al8O24 are Ce +3, Sc +3, Al +3 and O -2. A search relaxed 26862 starts, in cells of up to 40 atoms, and found 2194 distinct states, numbered from the lowest. These energies come from a learned interatomic potential, not from DFT, and are for static structures at zero pressure. They are in meV per atom above the lowest state. A structure is given by its space group, its conventional cell in Å and degrees, and one atom of each site, with its Wyckoff position and fractional coordinates. Wave vectors and meshes refer to the primitive cell that was calculated, which isn't always the one printed. An atom's neighbours are those within 1.2 times the distance of its nearest, with each distance scaled by the two atoms' covalent radii, and any within the sum of those radii.

## The course of the search

Of the states, 1 lies within 5 meV/atom of the lowest, 1 within 10, 7 within 25, 125 within 50 and 1041 within 100. After the first search, 3 more lineages each began from starts of their own, and then all were merged. Before the merger the first search ended at 0.0 meV/atom, and the others at +17.4, +20.4 and +20.4. No start reached the lowest state directly: it came from changing or reordering another, so a lower state may well exist. Within 50 meV/atom of it, starts reached 125 states, 28 of them only once and 19 twice. By the Chao1 estimate about 19 more in that range were missed.

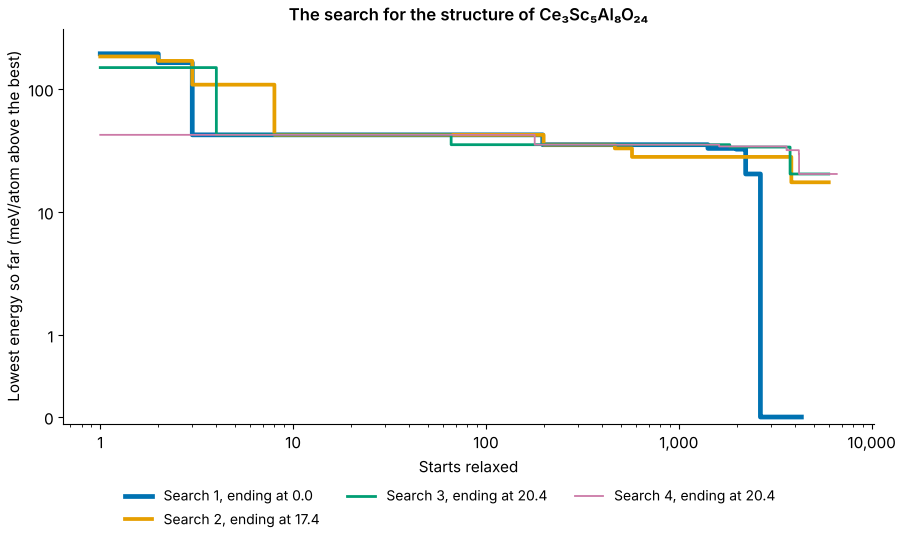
The lowest energy against the number of starts in 4 independent searches, which ended at 0.0, 17.4, 20.4 and 20.4 meV/atom above the lowest state. They were then merged, and 3,960 more starts, not shown, found nothing lower. The energy axis is linear up to 1 meV/atom and logarithmic above.

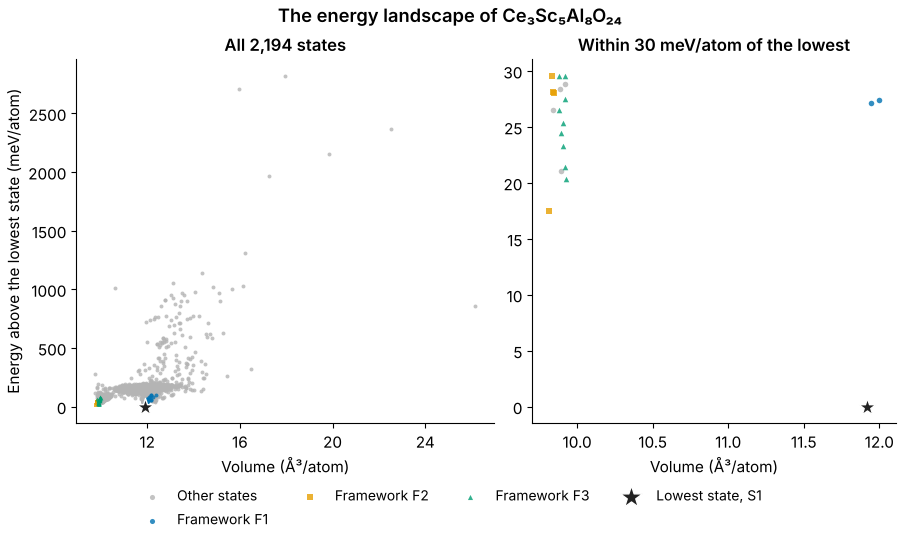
The energy and volume of the 2,194 states that the search relaxed fully, of which 20 lie within 30 meV/atom of the lowest. The lowest, S1, has space group P1 and 11.92 Å³/atom. Only the lower starts were followed to the end, so high states are under-counted. A framework's colour marks any state that loosely matches its geometry, in a cell of any size.

## The low-lying structures

S1, with 40 atoms in the cell that was calculated:
P1; a 6.724, b 7.847, c 9.416, α 101.7, β 100.7, γ 92.1
Ce 0.823 0.215 0.036
Ce 0.822 0.715 0.536
Ce 0.182 0.284 0.467
Sc 0.411 0.424 0.831
Sc 0.591 0.577 0.171
Sc 0.213 0.772 0.977
Sc 0.408 0.918 0.327
Sc 0.598 0.082 0.672
Al 0.305 0.192 0.078
Al 0.121 0.039 0.740
Al 0.889 0.952 0.262
Al 0.701 0.805 0.921
Al 0.312 0.699 0.589
Al 0.118 0.544 0.236
Al 0.890 0.466 0.770
Al 0.696 0.302 0.421
O 0.185 0.818 0.723
O 0.109 0.113 0.925
O 0.136 0.507 0.876
O 0.485 0.332 0.036
O 0.618 0.990 0.860
O 0.300 0.179 0.696
O 0.701 0.822 0.306
O 0.374 0.995 0.127
O 0.508 0.677 0.966
O 0.870 0.522 0.137
O 0.902 0.892 0.073
O 0.827 0.175 0.296
O 0.179 0.321 0.206
O 0.123 0.603 0.428
O 0.131 0.974 0.370
O 0.487 0.835 0.538
O 0.610 0.485 0.359
O 0.290 0.678 0.181
O 0.709 0.327 0.811
O 0.394 0.511 0.643
O 0.515 0.164 0.461
O 0.878 0.021 0.632
O 0.888 0.400 0.577
O 0.817 0.680 0.789
Ce has 8 O at 2.36–2.72 Å; Sc has 5 or 6 O at 2.01–2.46 Å; Al has 4 O at 1.73–1.79 Å.
Volume 11.92 Å³/atom. Energy 0.0 meV/atom.
By those neighbours, the Ce polyhedra share edges with one another and form isolated groups; the Sc polyhedra share edges with one another and form chains; the Al polyhedra share corners with one another and form chains. All the bonds between cations and anions together form a three-dimensional network.

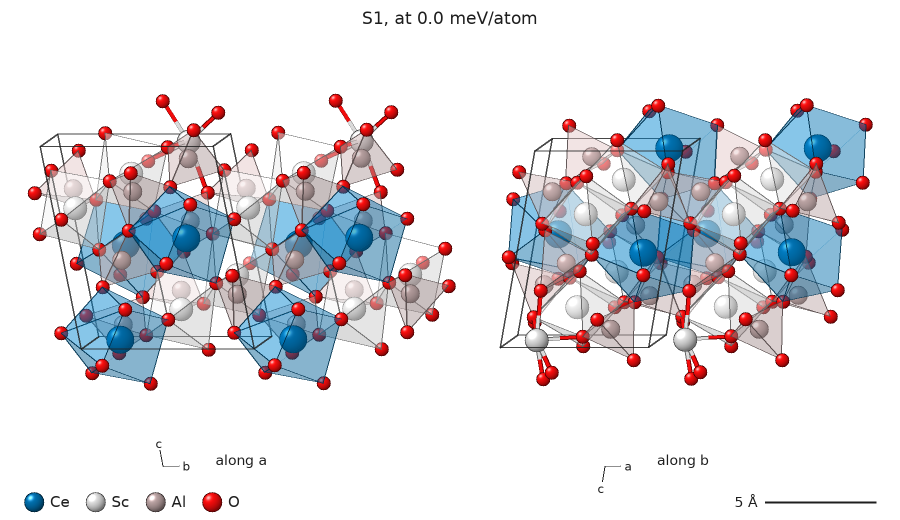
S1, at 0.0 meV/atom, seen along a (left) and along b (right), with its conventional cell outlined. Polyhedra are drawn round Ce, Sc and Al where four to nine neighbours enclose it.

S2, with 40 atoms in the cell that was calculated:
P1; a 5.078, b 5.254, c 14.711, α 89.8, β 90.0, γ 89.7
Ce 0.009 0.530 0.501
Ce 0.488 0.034 0.497
Ce 0.509 0.966 0.757
Sc 0.986 0.432 0.246
Sc 0.019 0.564 0.002
Sc 0.987 0.440 0.756
Sc 0.513 0.932 0.246
Sc 0.482 0.072 0.006
Al 0.004 0.000 0.632
Al 0.006 0.997 0.363
Al 0.997 0.998 0.124
Al 0.998 0.003 0.885
Al 0.497 0.501 0.633
Al 0.491 0.499 0.364
Al 0.501 0.502 0.124
Al 0.509 0.503 0.885
O 0.946 0.993 0.498
O 0.114 0.044 0.242
O 0.880 0.950 0.004
O 0.059 0.043 0.759
O 0.726 0.227 0.646
O 0.702 0.203 0.341
O 0.687 0.191 0.154
O 0.710 0.213 0.863
O 0.221 0.282 0.614
O 0.199 0.297 0.385
O 0.189 0.308 0.094
O 0.207 0.297 0.912
O 0.552 0.499 0.497
O 0.382 0.543 0.243
O 0.621 0.460 0.006
O 0.393 0.508 0.760
O 0.290 0.787 0.613
O 0.297 0.798 0.384
O 0.307 0.807 0.094
O 0.309 0.805 0.910
O 0.797 0.705 0.655
O 0.795 0.703 0.342
O 0.807 0.694 0.157
O 0.819 0.689 0.854
Ce has 8 or 9 O at 2.28–2.76 Å (uncounted ones from 2.76); Sc has 6 to 8 O at 2.09–2.51 Å (uncounted ones from 2.54); Al has 6 O at 1.83–2.02 Å.
Volume 9.81 Å³/atom. Energy +17.4 meV/atom.
By those neighbours, the Ce polyhedra share corners, edges and faces with one another and form sheets; the Sc polyhedra share corners and edges with one another and form sheets; the Al polyhedra share corners with one another and form a three-dimensional network. All the bonds between cations and anions together form a three-dimensional network.

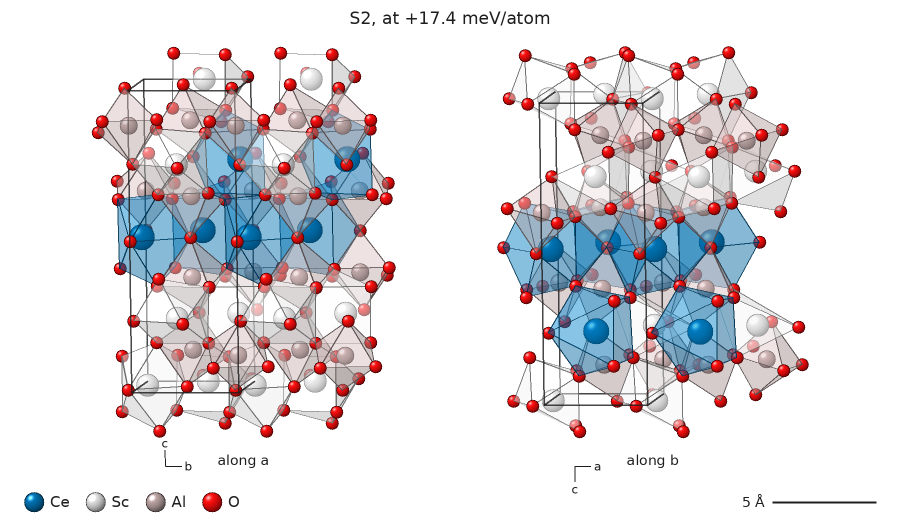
S2, at +17.4 meV/atom, seen along a (left) and along b (right), with its conventional cell outlined. Polyhedra are drawn round Ce, Sc and Al.

S3, with 40 atoms in the cell that was calculated:
P1; a 7.231, b 7.387, c 7.434, α 90.1, β 90.0, γ 90.0
Ce 0.585 0.749 0.231
Ce 0.080 0.251 0.732
Ce 0.596 0.758 0.730
Sc 0.080 0.746 0.806
Sc 0.080 0.820 0.236
Sc 0.586 0.244 0.315
Sc 0.138 0.253 0.234
Sc 0.581 0.314 0.738
Al 0.319 0.509 0.482
Al 0.331 0.492 0.991
Al 0.837 0.000 0.485
Al 0.846 0.502 0.474
Al 0.341 0.011 0.980
Al 0.329 0.994 0.493
Al 0.834 0.483 0.002
Al 0.824 0.019 0.990
O 0.787 0.046 0.235
O 0.582 0.950 0.967
O 0.774 0.448 0.238
O 0.083 0.046 0.432
O 0.885 0.743 0.032
O 0.294 0.750 0.417
O 0.581 0.531 0.946
O 0.283 0.547 0.733
O 0.579 0.524 0.518
O 0.379 0.245 0.536
O 0.279 0.745 0.034
O 0.283 0.945 0.736
O 0.083 0.432 0.443
O 0.881 0.546 0.730
O 0.082 0.043 0.033
O 0.791 0.250 0.915
O 0.782 0.246 0.538
O 0.368 0.249 0.915
O 0.870 0.749 0.422
O 0.367 0.059 0.232
O 0.883 0.949 0.735
O 0.082 0.434 0.022
O 0.581 0.961 0.495
O 0.374 0.435 0.235
Ce has 7 or 12 O at 2.26–2.78 Å (uncounted ones from 2.75); Sc has 6 or 7 O at 2.07–2.48 Å (uncounted ones from 2.56); Al has 6 O at 1.81–2.11 Å.
Volume 9.93 Å³/atom. Energy +20.4 meV/atom.
By those neighbours, the Ce polyhedra share corners and edges with one another and form a three-dimensional network; the Sc polyhedra share edges with one another and form isolated groups; the Al polyhedra share corners with one another and form a three-dimensional network. All the bonds between cations and anions together form a three-dimensional network.

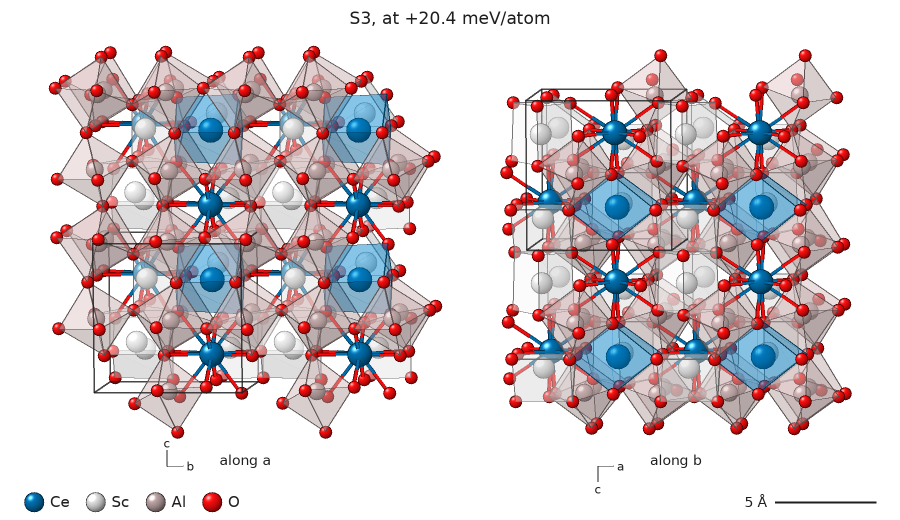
S3, at +20.4 meV/atom, seen along a (left) and along b (right), with its conventional cell outlined. Polyhedra are drawn round Ce, Sc and Al where four to nine neighbours enclose it.

S4, with 40 atoms in the cell that was calculated:
Pm; a 7.325, b 7.341, c 7.360, α 90.0, β 90.2, γ 90.0
Ce 1a 0.998 0.000 0.013
Ce 1a 0.988 0.000 0.517
Ce 1b 0.503 0.500 0.485
Sc 1a 0.503 0.000 0.427
Sc 1a 0.501 0.000 0.964
Sc 1b 0.996 0.500 0.078
Sc 1b 0.000 0.500 0.539
Sc 1b 0.439 0.500 0.992
Al 2c 0.747 0.741 0.759
Al 2c 0.746 0.256 0.243
Al 2c 0.251 0.749 0.251
Al 2c 0.254 0.749 0.748
O 1b 0.809 0.500 0.307
O 1a 0.750 0.000 0.799
O 1a 0.310 0.000 0.192
O 1a 0.689 0.000 0.192
O 2c 0.810 0.702 0.002
O 2c 0.697 0.200 0.495
O 2c 0.206 0.312 0.003
O 2c 0.498 0.313 0.208
O 2c 0.001 0.203 0.273
O 2c 0.500 0.259 0.822
O 1a 0.249 0.000 0.804
O 1b 0.193 0.500 0.310
O 1b 0.749 0.500 0.691
O 1b 0.262 0.500 0.700
O 2c 0.304 0.198 0.498
O 2c 0.002 0.738 0.696
Ce has 9 or 10 O at 2.33–2.75 Å (uncounted ones from 2.85); Sc has 6 or 7 O at 2.09–2.51 Å; Al has 6 O at 1.84–2.03 Å.
Volume 9.89 Å³/atom. Energy +21.0 meV/atom.
By those neighbours, the Ce polyhedra share corners and edges with one another and form a three-dimensional network; the Sc polyhedra share corners and edges with one another and form sheets; the Al polyhedra share corners with one another and form a three-dimensional network. All the bonds between cations and anions together form a three-dimensional network.

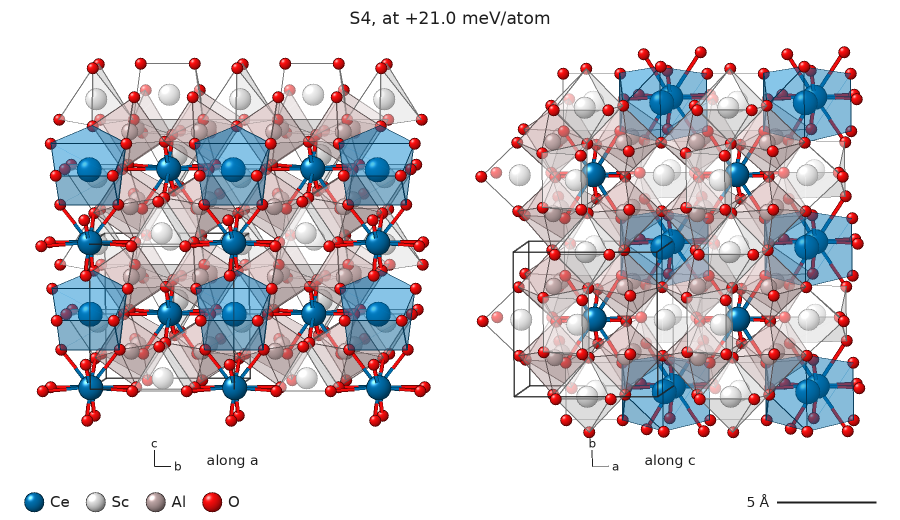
S4, at +21.0 meV/atom, seen along a (left) and along c (right), with its conventional cell outlined. Polyhedra are drawn round Ce, Sc and Al where four to nine neighbours enclose it.

S5, with 40 atoms in the cell that was calculated:
Pm; a 7.367, b 7.221, c 7.461, α 90.0, β 90.0, γ 90.0
Ce 1a 0.083 0.000 0.996
Ce 1b 0.559 0.500 0.995
Ce 1b 0.590 0.500 0.496
Sc 1a 0.653 0.000 0.501
Sc 1b 0.083 0.500 0.577
Sc 1a 0.110 0.000 0.497
Sc 1b 0.016 0.500 0.002
Sc 1a 0.575 0.000 0.070
Al 2c 0.844 0.253 0.255
Al 2c 0.316 0.254 0.255
Al 2c 0.827 0.757 0.750
Al 2c 0.334 0.759 0.744
O 2c 0.584 0.803 0.297
O 2c 0.255 0.270 0.498
O 1a 0.883 0.000 0.306
O 2c 0.385 0.790 0.997
O 1b 0.379 0.500 0.246
O 2c 0.784 0.804 0.998
O 1a 0.882 0.000 0.689
O 2c 0.581 0.789 0.683
O 1b 0.365 0.500 0.743
O 2c 0.078 0.300 0.801
O 2c 0.080 0.711 0.179
O 1b 0.796 0.500 0.203
O 1b 0.799 0.500 0.789
O 1a 0.277 0.000 0.269
O 2c 0.874 0.304 0.500
O 1a 0.268 0.000 0.724
Ce has 8 to 12 O at 2.30–2.75 Å; Sc has 6 or 7 O at 2.05–2.42 Å; Al has 6 O at 1.81–2.04 Å.
Volume 9.92 Å³/atom. Energy +21.4 meV/atom.
By those neighbours, the Ce polyhedra share corners and edges with one another and form a three-dimensional network; the Sc polyhedra share corners and edges with one another and form chains; the Al polyhedra share corners with one another and form a three-dimensional network. All the bonds between cations and anions together form a three-dimensional network.

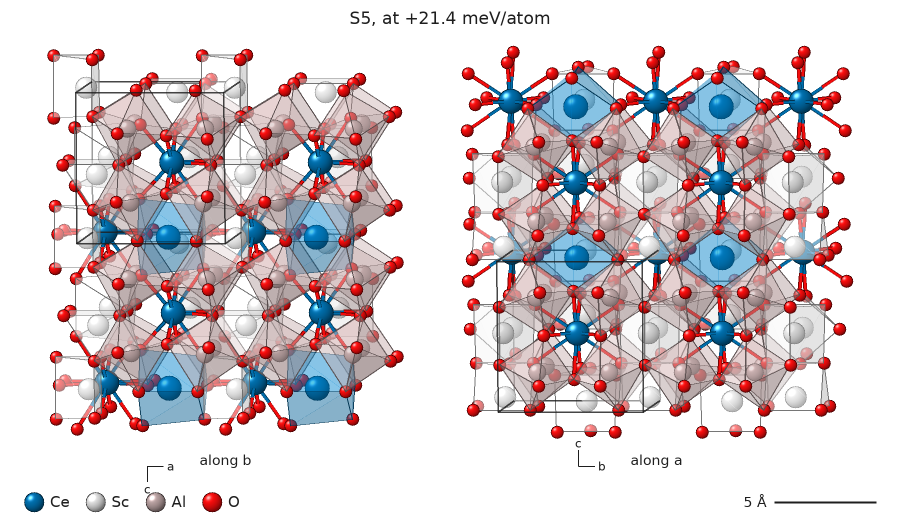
S5, at +21.4 meV/atom, seen along b (left) and along a (right), with its conventional cell outlined. Polyhedra are drawn round Ce, Sc and Al where four to nine neighbours enclose it.

S6, with 40 atoms in the cell that was calculated:
Pm; a 7.356, b 7.301, c 7.379, α 90.0, β 90.0, γ 90.0
Ce 1b 0.498 0.500 0.510
Ce 1a 0.007 0.000 0.464
Ce 1a 0.002 0.000 0.966
Sc 1b 0.559 0.500 0.006
Sc 1b 0.006 0.500 0.067
Sc 1a 0.504 0.000 0.008
Sc 1a 0.498 0.000 0.567
Sc 1b 0.011 0.500 0.495
Al 2c 0.741 0.247 0.245
Al 2c 0.262 0.251 0.237
Al 2c 0.756 0.259 0.741
Al 2c 0.249 0.262 0.753
O 2c 0.994 0.293 0.295
O 1a 0.309 0.000 0.797
O 2c 0.304 0.201 0.492
O 2c 0.002 0.206 0.701
O 1a 0.774 0.000 0.193
O 2c 0.694 0.802 0.492
O 1b 0.268 0.500 0.278
O 1a 0.697 0.000 0.796
O 1b 0.210 0.500 0.680
O 2c 0.188 0.707 0.993
O 2c 0.798 0.310 0.988
O 2c 0.501 0.236 0.164
O 2c 0.503 0.308 0.788
O 1b 0.710 0.500 0.265
O 1a 0.226 0.000 0.199
O 1b 0.793 0.500 0.667
Ce has 10 O at 2.31–2.73 Å; Sc has 4 to 7 O at 2.00–2.48 Å (uncounted ones from 2.48); Al has 6 O at 1.84–2.04 Å.
Volume 9.91 Å³/atom. Energy +23.3 meV/atom.
By those neighbours, the Ce polyhedra share corners and edges with one another and form a three-dimensional network; the Sc polyhedra share corners and edges with one another and form chains; the Al polyhedra share corners with one another and form a three-dimensional network. All the bonds between cations and anions together form a three-dimensional network.

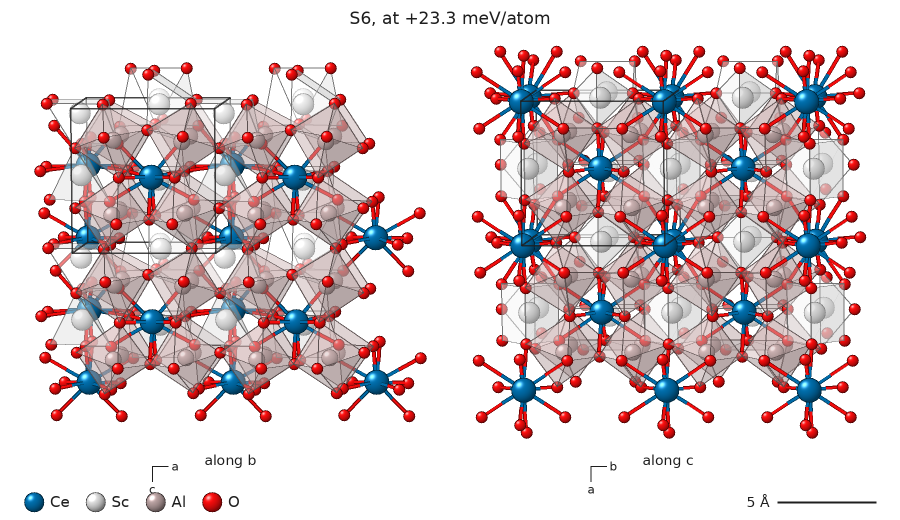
S6, at +23.3 meV/atom, seen along b (left) and along c (right), with its conventional cell outlined. Polyhedra are drawn round Sc and Al.

S7, with 40 atoms in the cell that was calculated:
Pmm2; a 7.289, b 7.358, c 7.378, α 90.0, β 90.0, γ 90.0
Ce 1a 0.000 0.000 0.524
Ce 1d 0.500 0.500 0.475
Ce 1d 0.500 0.500 0.975
Sc 1a 0.000 0.000 0.036
Sc 1b 0.000 0.500 0.075
Sc 1c 0.500 0.000 0.009
Sc 1c 0.500 0.000 0.570
Sc 1b 0.000 0.500 0.517
Al 4i 0.252 0.240 0.250
Al 4i 0.239 0.252 0.760
O 2f 0.197 0.500 0.307
O 2h 0.500 0.804 0.803
O 4i 0.298 0.805 0.502
O 2f 0.290 0.500 0.710
O 2h 0.500 0.285 0.211
O 2g 0.000 0.800 0.267
O 2g 0.000 0.711 0.686
O 4i 0.799 0.695 0.002
O 2e 0.277 0.000 0.176
O 2e 0.194 0.000 0.804
Ce has 10 O at 2.31–2.69 Å; Sc has 4 or 6 O at 1.99–2.26 Å; Al has 6 O at 1.85–2.00 Å.
Volume 9.89 Å³/atom. Energy +24.5 meV/atom.
By those neighbours, the Ce polyhedra share corners and edges with one another and form a three-dimensional network; the Sc polyhedra share corners and edges with one another and form isolated groups and chains; the Al polyhedra share corners with one another and form a three-dimensional network. All the bonds between cations and anions together form a three-dimensional network.

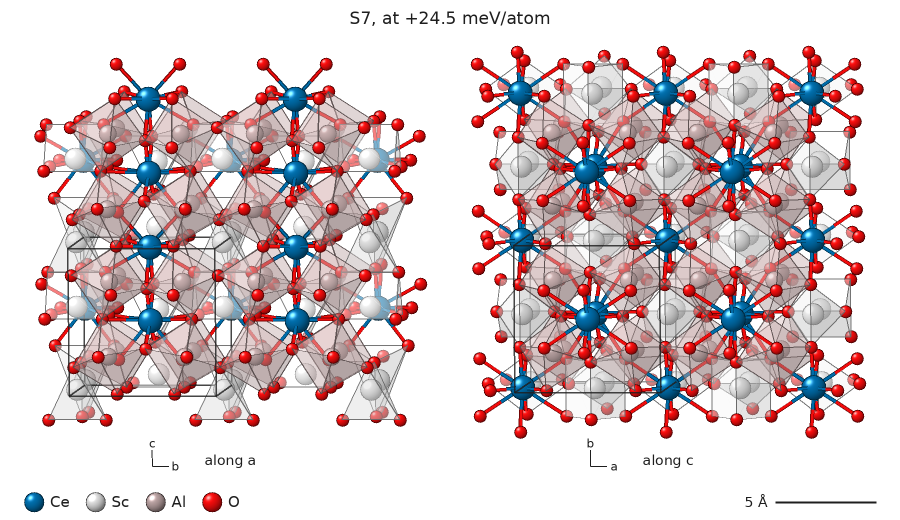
S7, at +24.5 meV/atom, seen along a (left) and along c (right), with its conventional cell outlined. Polyhedra are drawn round Sc and Al.

S8, with 40 atoms in the cell that was calculated:
Pm; a 7.350, b 7.243, c 7.443, α 90.0, β 90.2, γ 90.0
Ce 1a 0.059 0.000 0.500
Ce 1b 0.607 0.500 0.004
Ce 1a 0.562 0.000 0.491
Sc 1b 0.153 0.500 0.499
Sc 1b 0.110 0.500 0.957
Sc 1a 0.059 0.000 0.006
Sc 1b 0.616 0.500 0.505
Sc 1a 0.512 0.000 0.004
Al 2c 0.836 0.749 0.756
Al 2c 0.324 0.255 0.243
Al 2c 0.840 0.256 0.250
Al 2c 0.336 0.249 0.751
O 1a 0.304 0.000 0.286
O 1b 0.355 0.500 0.801
O 1b 0.773 0.500 0.727
O 1a 0.885 0.000 0.218
O 2c 0.580 0.793 0.195
O 2c 0.083 0.289 0.317
O 2c 0.086 0.694 0.705
O 2c 0.584 0.202 0.808
O 2c 0.390 0.690 0.498
O 2c 0.787 0.777 0.504
O 1a 0.309 0.000 0.699
O 1b 0.330 0.500 0.180
O 1b 0.772 0.500 0.284
O 1a 0.896 0.000 0.786
O 2c 0.274 0.804 0.996
O 2c 0.900 0.702 0.003
Ce has 8 or 10 O at 2.31–2.70 Å (uncounted ones from 2.78); Sc has 4 to 8 O at 2.00–2.53 Å (uncounted ones from 2.45); Al has 6 O at 1.84–2.00 Å.
Volume 9.90 Å³/atom. Energy +25.3 meV/atom.
By those neighbours, the Ce polyhedra share corners and edges with one another and form sheets; the Sc polyhedra share corners and edges with one another and form chains; the Al polyhedra share corners with one another and form a three-dimensional network. All the bonds between cations and anions together form a three-dimensional network.

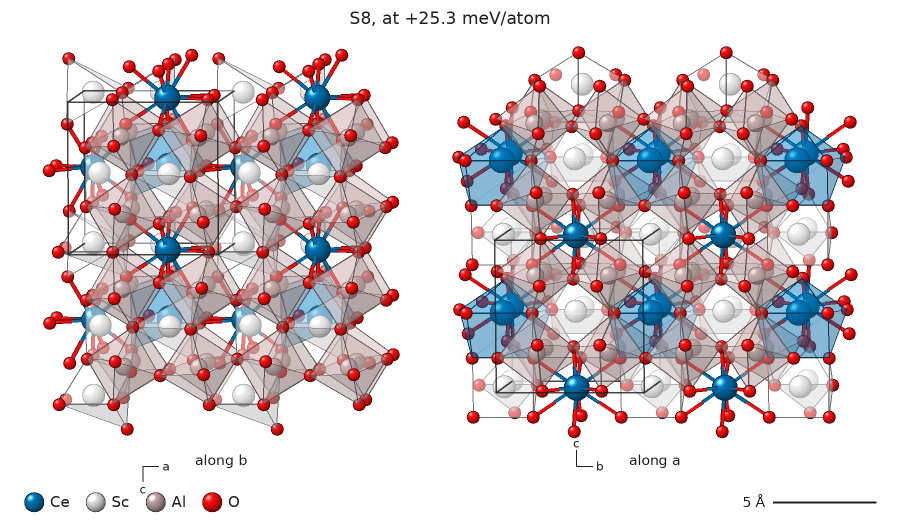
S8, at +25.3 meV/atom, seen along b (left) and along a (right), with its conventional cell outlined. Polyhedra are drawn round Ce, Sc and Al where four to nine neighbours enclose it.

S9, with 40 atoms in the cell that was calculated:
P1; a 5.108, b 5.236, c 14.716, α 89.7, β 90.0, γ 89.7
Ce 0.001 0.501 0.490
Ce 0.490 0.996 0.488
Ce 0.496 0.992 0.748
Sc 0.983 0.417 0.236
Sc 0.015 0.545 0.991
Sc 0.001 0.553 0.732
Sc 0.510 0.917 0.235
Sc 0.483 0.055 0.995
Al 0.998 0.006 0.621
Al 0.003 0.981 0.354
Al 0.997 0.982 0.116
Al 0.990 0.992 0.878
Al 0.496 0.492 0.622
Al 0.486 0.479 0.355
Al 0.497 0.488 0.116
Al 0.505 0.489 0.876
O 0.947 0.995 0.490
O 0.111 0.028 0.234
O 0.880 0.931 0.998
O 0.205 0.276 0.904
O 0.788 0.290 0.644
O 0.699 0.185 0.334
O 0.688 0.180 0.147
O 0.692 0.181 0.863
O 0.280 0.215 0.607
O 0.199 0.277 0.376
O 0.044 0.970 0.749
O 0.183 0.296 0.087
O 0.544 0.482 0.489
O 0.379 0.528 0.235
O 0.616 0.448 0.999
O 0.399 0.496 0.751
O 0.219 0.718 0.610
O 0.286 0.775 0.377
O 0.309 0.797 0.088
O 0.300 0.784 0.902
O 0.726 0.767 0.633
O 0.789 0.687 0.336
O 0.801 0.682 0.151
O 0.809 0.669 0.848
Ce has 8 O at 2.21–2.70 Å (uncounted ones from 2.72); Sc has 6 to 8 O at 2.06–2.49 Å (uncounted ones from 2.51); Al has 6 O at 1.82–2.02 Å.
Volume 9.84 Å³/atom. Energy +26.5 meV/atom.
By those neighbours, the Ce polyhedra share corners and edges with one another and form sheets; the Sc polyhedra share corners and edges with one another and form sheets; the Al polyhedra share corners with one another and form a three-dimensional network. All the bonds between cations and anions together form a three-dimensional network.

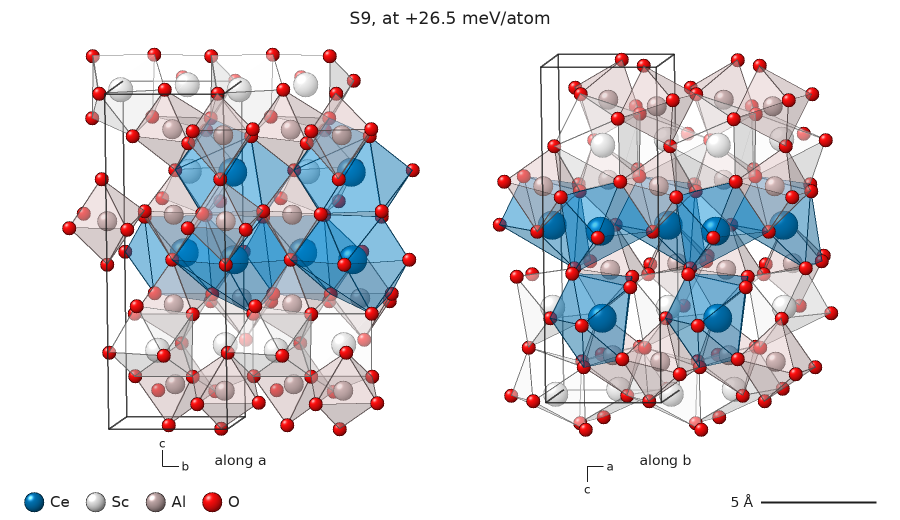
S9, at +26.5 meV/atom, seen along a (left) and along b (right), with its conventional cell outlined. Polyhedra are drawn round Ce, Sc and Al.

S10, with 40 atoms in the cell that was calculated:
Pm; a 7.372, b 7.269, c 7.374, α 90.0, β 90.2, γ 90.0
Ce 1b 0.087 0.500 0.695
Ce 1a 0.574 0.000 0.650
Ce 1a 0.583 0.000 0.149
Sc 1b 0.584 0.500 0.096
Sc 1b 0.042 0.500 0.201
Sc 1b 0.593 0.500 0.669
Sc 1a 0.087 0.000 0.592
Sc 1a 0.091 0.000 0.159
Al 2c 0.826 0.746 0.418
Al 2c 0.334 0.261 0.407
Al 2c 0.844 0.245 0.920
Al 2c 0.328 0.249 0.922
O 2c 0.079 0.796 0.359
O 2c 0.086 0.694 0.981
O 2c 0.579 0.293 0.483
O 2c 0.588 0.216 0.887
O 1b 0.791 0.500 0.866
O 1a 0.876 0.000 0.987
O 1a 0.790 0.000 0.393
O 1b 0.879 0.500 0.453
O 2c 0.278 0.206 0.670
O 2c 0.790 0.691 0.171
O 1b 0.387 0.500 0.863
O 1a 0.295 0.000 0.975
O 1a 0.361 0.000 0.388
O 1b 0.263 0.500 0.428
O 2c 0.890 0.202 0.672
O 2c 0.396 0.707 0.166
Ce has 10 O at 2.34–2.76 Å; Sc has 4 to 8 O at 2.03–2.53 Å (uncounted ones from 2.58); Al has 6 O at 1.82–2.03 Å.
Volume 9.88 Å³/atom. Energy +26.5 meV/atom.
By those neighbours, the Ce polyhedra share corners and edges with one another and form a three-dimensional network; the Sc polyhedra share corners and edges with one another and form chains; the Al polyhedra share corners with one another and form a three-dimensional network. All the bonds between cations and anions together form a three-dimensional network.

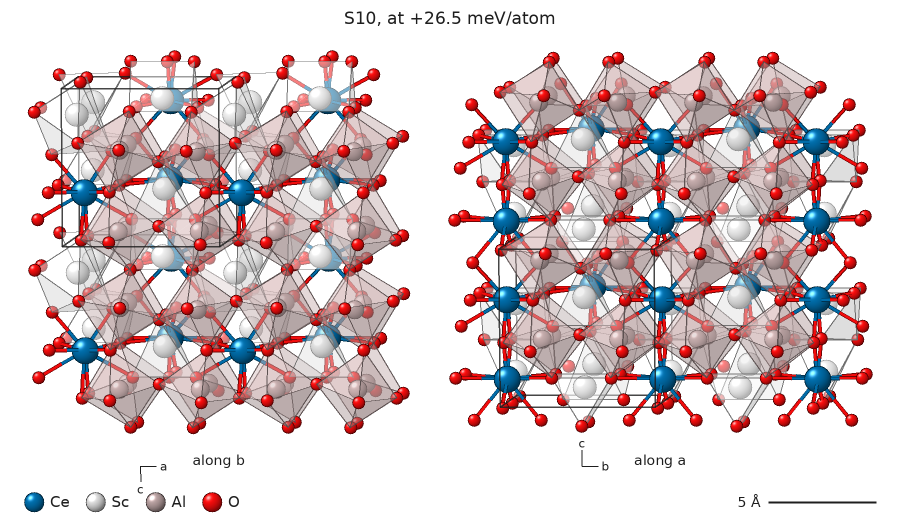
S10, at +26.5 meV/atom, seen along b (left) and along a (right), with its conventional cell outlined. Polyhedra are drawn round Sc and Al.

S11, with 40 atoms in the cell that was calculated:
P1; a 6.699, b 7.907, c 9.377, α 101.3, β 100.6, γ 91.1
Ce 0.884 0.243 0.049
Ce 0.158 0.773 0.975
Ce 0.812 0.721 0.539
Sc 0.401 0.424 0.827
Sc 0.591 0.581 0.173
Sc 0.402 0.927 0.335
Sc 0.582 0.089 0.676
Sc 0.207 0.278 0.470
Al 0.408 0.128 0.019
Al 0.116 0.041 0.734
Al 0.875 0.972 0.269
Al 0.676 0.813 0.929
Al 0.299 0.701 0.586
Al 0.120 0.556 0.260
Al 0.876 0.458 0.758
Al 0.689 0.309 0.416
O 0.174 0.820 0.719
O 0.148 0.099 0.928
O 0.116 0.472 0.870
O 0.504 0.337 0.037
O 0.571 0.011 0.891
O 0.286 0.181 0.686
O 0.701 0.831 0.314
O 0.392 0.993 0.140
O 0.501 0.666 0.962
O 0.884 0.539 0.136
O 0.878 0.907 0.076
O 0.784 0.180 0.274
O 0.164 0.341 0.267
O 0.099 0.660 0.435
O 0.123 0.017 0.374
O 0.480 0.844 0.551
O 0.612 0.500 0.364
O 0.299 0.681 0.204
O 0.697 0.327 0.806
O 0.363 0.500 0.625
O 0.507 0.178 0.469
O 0.861 0.024 0.653
O 0.893 0.396 0.569
O 0.806 0.683 0.799
Ce has 8 O at 2.32–2.75 Å; Sc has 5 or 6 O at 1.98–2.28 Å; Al has 4 O at 1.72–1.89 Å.
Volume 11.95 Å³/atom. Energy +27.2 meV/atom.
By those neighbours, the Ce polyhedra share edges with one another and form isolated groups; the Sc polyhedra share edges with one another and form chains; the Al polyhedra share corners with one another and form chains. All the bonds between cations and anions together form a three-dimensional network.

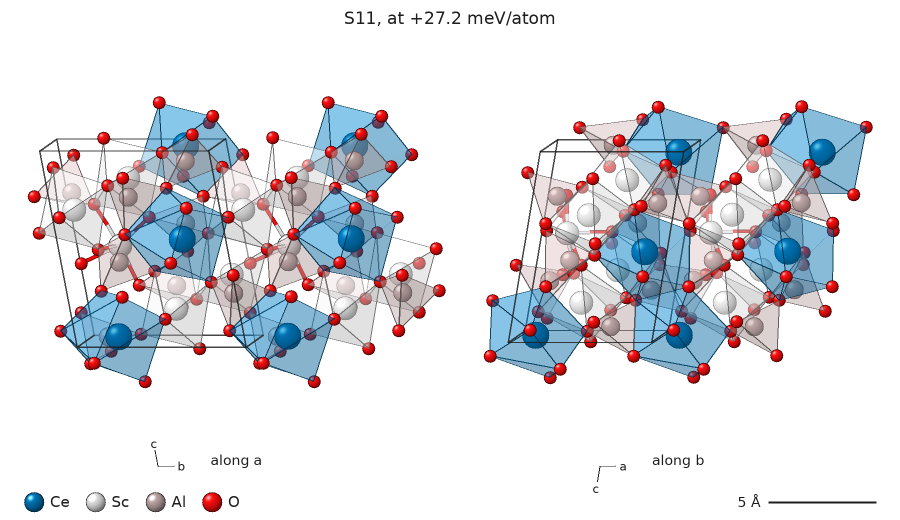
S11, at +27.2 meV/atom, seen along a (left) and along b (right), with its conventional cell outlined. Polyhedra are drawn round Ce, Sc and Al where four to nine neighbours enclose it.

S12, with 40 atoms in the cell that was calculated:
P1; a 6.764, b 7.849, c 9.460, α 101.3, β 101.7, γ 93.1
Ce 0.837 0.229 0.049
Ce 0.808 0.717 0.548
Ce 0.191 0.307 0.462
Sc 0.416 0.421 0.834
Sc 0.574 0.574 0.177
Sc 0.225 0.767 0.966
Sc 0.410 0.922 0.323
Sc 0.597 0.086 0.675
Al 0.302 0.191 0.082
Al 0.119 0.047 0.742
Al 0.870 0.954 0.267
Al 0.702 0.812 0.925
Al 0.310 0.710 0.601
Al 0.087 0.648 0.266
Al 0.895 0.470 0.778
Al 0.699 0.304 0.430
O 0.187 0.827 0.732
O 0.106 0.123 0.924
O 0.146 0.503 0.876
O 0.487 0.330 0.041
O 0.618 0.991 0.855
O 0.299 0.181 0.691
O 0.685 0.823 0.312
O 0.377 0.991 0.122
O 0.511 0.677 0.967
O 0.864 0.544 0.153
O 0.879 0.919 0.082
O 0.839 0.178 0.317
O 0.174 0.293 0.213
O 0.117 0.603 0.445
O 0.105 0.892 0.345
O 0.479 0.840 0.539
O 0.608 0.483 0.365
O 0.289 0.678 0.180
O 0.711 0.332 0.818
O 0.406 0.524 0.651
O 0.507 0.166 0.461
O 0.875 0.022 0.630
O 0.885 0.409 0.587
O 0.839 0.689 0.810
Ce has 7 or 8 O at 2.31–2.78 Å; Sc has 5 or 6 O at 1.98–2.32 Å; Al has 4 O at 1.72–1.91 Å.
Volume 12.00 Å³/atom. Energy +27.4 meV/atom.
By those neighbours, the Ce polyhedra share edges with one another and form isolated groups; the Sc polyhedra share edges with one another and form chains; the Al polyhedra share corners with one another and form chains. All the bonds between cations and anions together form a three-dimensional network.

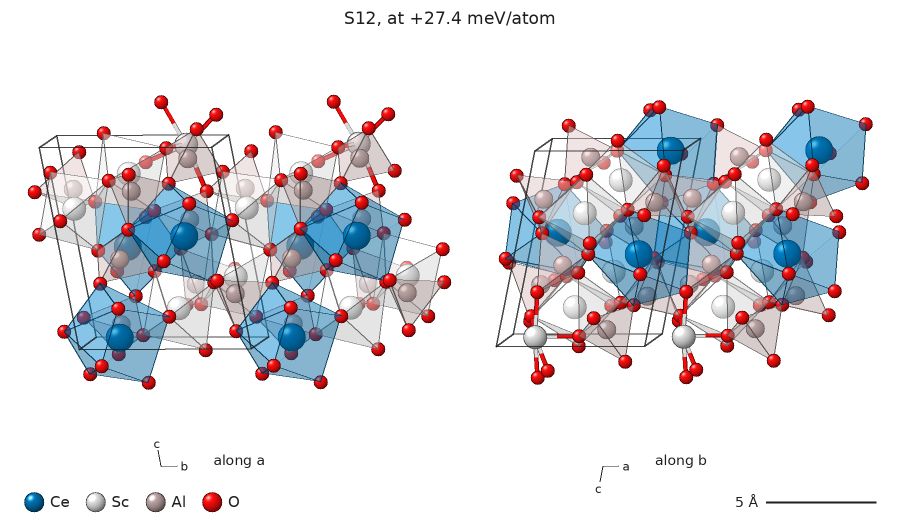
S12, at +27.4 meV/atom, seen along a (left) and along b (right), with its conventional cell outlined. Polyhedra are drawn round Ce, Sc and Al where four to nine neighbours enclose it.

S13, with 40 atoms in the cell that was calculated:
P1; a 7.267, b 7.380, c 7.402, α 90.0, β 90.0, γ 90.0
Ce 0.006 0.001 0.496
Ce 0.019 0.992 0.991
Ce 0.502 0.499 0.988
Sc 0.008 0.505 0.420
Sc 0.002 0.442 0.977
Sc 0.562 0.496 0.493
Sc 0.503 0.003 0.053
Sc 0.501 0.934 0.504
Al 0.745 0.248 0.738
Al 0.262 0.257 0.252
Al 0.261 0.257 0.728
Al 0.748 0.251 0.244
Al 0.755 0.749 0.237
Al 0.255 0.743 0.244
Al 0.250 0.737 0.738
Al 0.757 0.746 0.747
O 0.505 0.318 0.277
O 0.783 0.501 0.807
O 0.195 0.299 0.489
O 0.698 0.002 0.291
O 0.001 0.224 0.782
O 0.289 0.002 0.682
O 0.303 0.204 0.994
O 0.309 0.003 0.288
O 0.718 0.000 0.677
O 0.790 0.691 0.491
O 0.199 0.502 0.190
O 0.003 0.794 0.231
O 0.704 0.803 0.993
O 0.003 0.789 0.764
O 0.002 0.221 0.209
O 0.704 0.203 0.993
O 0.504 0.311 0.696
O 0.504 0.706 0.688
O 0.505 0.704 0.290
O 0.305 0.799 0.994
O 0.796 0.313 0.490
O 0.219 0.499 0.808
O 0.804 0.503 0.189
O 0.207 0.705 0.490
Ce has 7 or 12 O at 2.26–2.77 Å (uncounted ones from 2.77); Sc has 6 O at 2.05–2.37 Å; Al has 6 O at 1.82–2.03 Å.
Volume 9.92 Å³/atom. Energy +27.5 meV/atom.
By those neighbours, the Ce polyhedra share corners and edges with one another and form a three-dimensional network; the Sc polyhedra share edges with one another and form isolated groups; the Al polyhedra share corners with one another and form a three-dimensional network. All the bonds between cations and anions together form a three-dimensional network.

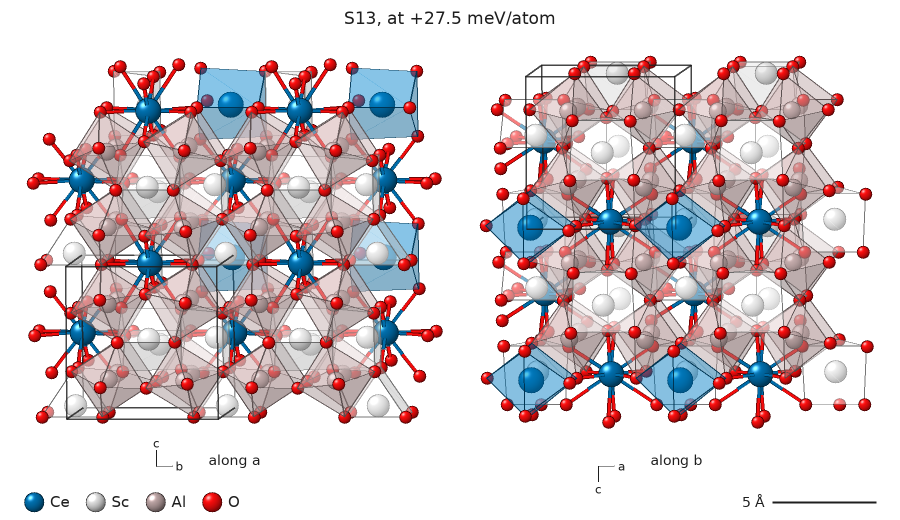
S13, at +27.5 meV/atom, seen along a (left) and along b (right), with its conventional cell outlined. Polyhedra are drawn round Ce, Sc and Al where four to nine neighbours enclose it.

S14, with 40 atoms in the cell that was calculated:
Pm; a 5.071, b 14.748, c 5.265, α 90.0, β 90.3, γ 90.0
Ce 1b 0.010 0.500 0.538
Ce 1a 0.013 0.000 0.545
Ce 1b 0.487 0.500 0.040
Sc 2c 0.984 0.751 0.429
Sc 2c 0.513 0.755 0.934
Sc 1a 0.477 0.000 0.063
Al 2c 0.006 0.365 0.997
Al 2c 0.004 0.873 0.999
Al 2c 0.491 0.365 0.501
Al 2c 0.501 0.873 0.497
O 1b 0.942 0.500 0.996
O 2c 0.114 0.754 0.038
O 1a 0.883 0.000 0.990
O 2c 0.701 0.342 0.203
O 2c 0.707 0.843 0.203
O 2c 0.198 0.386 0.299
O 2c 0.212 0.897 0.285
O 1b 0.554 0.500 0.495
O 2c 0.384 0.756 0.546
O 1a 0.569 0.000 0.456
O 2c 0.296 0.387 0.797
O 2c 0.317 0.902 0.811
O 2c 0.794 0.342 0.703
O 2c 0.808 0.845 0.696
Ce has 8 or 9 O at 2.28–2.77 Å (uncounted ones from 2.77); Sc has 6 to 8 O at 2.10–2.48 Å (uncounted ones from 2.56); Al has 6 O at 1.85–2.02 Å.
Volume 9.84 Å³/atom. Energy +28.0 meV/atom.
By those neighbours, the Ce polyhedra share corners, edges and faces with one another and form isolated groups and sheets; the Sc polyhedra share corners and edges with one another and form sheets; the Al polyhedra share corners with one another and form a three-dimensional network. All the bonds between cations and anions together form a three-dimensional network.

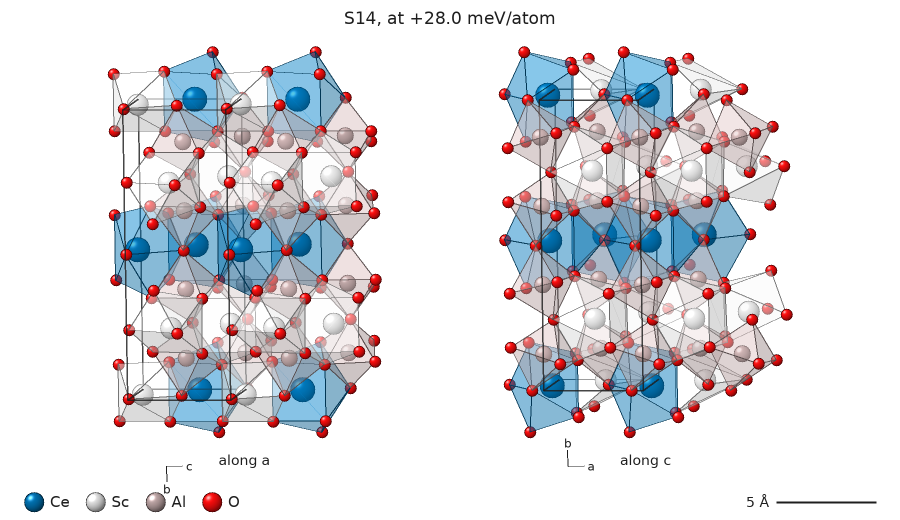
S14, at +28.0 meV/atom, seen along a (left) and along c (right), with its conventional cell outlined. Polyhedra are drawn round Ce, Sc and Al.

S15, with 40 atoms in the cell that was calculated:
Pm; a 5.095, b 14.640, c 5.278, α 90.0, β 90.3, γ 90.0
Ce 2c 0.009 0.250 0.536
Ce 1a 0.511 0.000 0.975
Sc 1b 0.983 0.500 0.423
Sc 1a 0.979 0.000 0.440
Sc 2c 0.479 0.256 0.065
Sc 1b 0.511 0.500 0.936
Al 2c 0.004 0.127 0.002
Al 2c 0.002 0.380 0.994
Al 2c 0.504 0.126 0.505
Al 2c 0.496 0.380 0.500
O 2c 0.885 0.253 0.988
O 1b 0.114 0.500 0.034
O 1a 0.066 0.000 0.040
O 2c 0.736 0.104 0.238
O 2c 0.701 0.408 0.198
O 2c 0.235 0.148 0.271
O 2c 0.206 0.358 0.287
O 2c 0.565 0.255 0.460
O 1b 0.380 0.500 0.549
O 1a 0.387 0.000 0.518
O 2c 0.311 0.154 0.803
O 2c 0.313 0.351 0.811
O 2c 0.808 0.099 0.704
O 2c 0.805 0.407 0.693
Ce has 8 O at 2.29–2.65 Å; Sc has 6 or 8 O at 2.09–2.50 Å (uncounted ones from 2.59); Al has 6 O at 1.86–1.95 Å.
Volume 9.84 Å³/atom. Energy +28.1 meV/atom.
By those neighbours, the Ce polyhedra share corners with one another and form chains; the Sc polyhedra share corners and edges with one another and form isolated groups and sheets; the Al polyhedra share corners with one another and form a three-dimensional network. All the bonds between cations and anions together form a three-dimensional network.

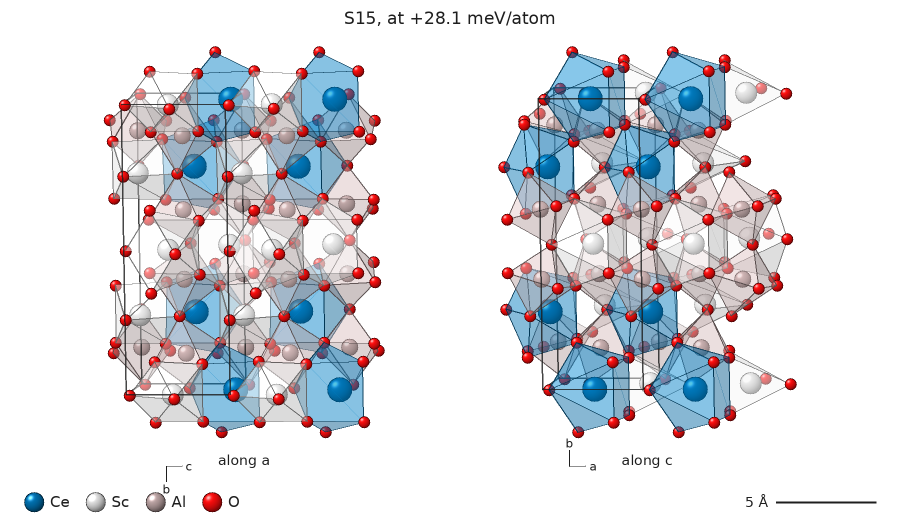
S15, at +28.1 meV/atom, seen along a (left) and along c (right), with its conventional cell outlined. Polyhedra are drawn round Ce, Sc and Al.

S16, with 40 atoms in the cell that was calculated:
P1; a 5.122, b 5.260, c 14.677, α 89.8, β 90.0, γ 89.6
Ce 0.416 0.993 0.503
Ce 0.932 0.492 0.505
Ce 0.916 0.537 0.245
Sc 0.924 0.570 0.763
Sc 0.935 0.434 0.998
Sc 0.427 0.059 0.252
Sc 0.419 0.071 0.762
Sc 0.406 0.945 0.003
Al 0.420 0.504 0.370
Al 0.421 0.490 0.634
Al 0.918 0.002 0.876
Al 0.913 0.005 0.116
Al 0.925 0.003 0.370
Al 0.928 0.989 0.634
Al 0.427 0.508 0.877
Al 0.426 0.503 0.115
O 0.476 0.496 0.499
O 0.032 0.961 0.757
O 0.803 0.043 0.994
O 0.368 0.458 0.240
O 0.204 0.219 0.383
O 0.156 0.252 0.613
O 0.616 0.808 0.842
O 0.600 0.826 0.146
O 0.697 0.275 0.353
O 0.639 0.196 0.651
O 0.107 0.689 0.903
O 0.115 0.705 0.089
O 0.872 0.992 0.500
O 0.315 0.461 0.758
O 0.539 0.559 0.995
O 0.026 0.998 0.239
O 0.627 0.797 0.346
O 0.711 0.695 0.650
O 0.238 0.189 0.903
O 0.215 0.213 0.086
O 0.137 0.717 0.385
O 0.195 0.753 0.612
O 0.732 0.310 0.846
O 0.725 0.308 0.131
Ce has 8 or 10 O at 2.28–2.79 Å (uncounted ones from 2.79); Sc has 6 or 7 O at 2.07–2.52 Å (uncounted ones from 2.56); Al has 6 O at 1.82–2.00 Å.
Volume 9.89 Å³/atom. Energy +28.4 meV/atom.
By those neighbours, the Ce polyhedra share corners, edges and faces with one another and form sheets; the Sc polyhedra share corners and edges with one another and form sheets; the Al polyhedra share corners with one another and form a three-dimensional network. All the bonds between cations and anions together form a three-dimensional network.

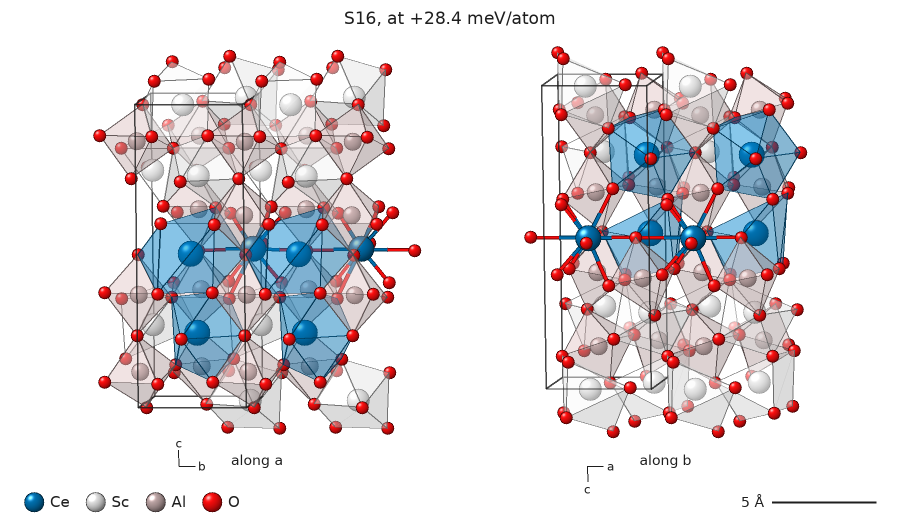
S16, at +28.4 meV/atom, seen along a (left) and along b (right), with its conventional cell outlined. Polyhedra are drawn round Ce, Sc and Al where four to nine neighbours enclose it.

S17, with 40 atoms in the cell that was calculated:
Pm; a 7.364, b 7.247, c 7.435, α 90.0, β 90.4, γ 90.0
Ce 1a 0.009 0.000 0.496
Ce 1a 0.980 0.000 0.000
Ce 1b 0.502 0.500 0.004
Sc 1a 0.503 0.000 0.568
Sc 1a 0.440 0.000 0.011
Sc 1b 0.529 0.500 0.499
Sc 1b 0.996 0.500 0.939
Sc 1b 0.069 0.500 0.490
Al 2c 0.257 0.749 0.253
Al 2c 0.255 0.253 0.748
Al 2c 0.745 0.746 0.745
Al 2c 0.744 0.252 0.256
O 1b 0.303 0.500 0.695
O 2c 0.499 0.785 0.183
O 2c 0.293 0.195 0.502
O 2c 0.001 0.694 0.702
O 1a 0.220 0.000 0.203
O 2c 0.003 0.287 0.313
O 2c 0.205 0.304 0.998
O 2c 0.676 0.769 0.501
O 2c 0.500 0.195 0.802
O 1a 0.790 0.000 0.743
O 2c 0.803 0.710 0.998
O 1a 0.791 0.000 0.245
O 1a 0.216 0.000 0.790
O 1b 0.300 0.500 0.311
O 1b 0.694 0.500 0.277
O 1b 0.691 0.500 0.731
Ce has 6 to 12 O at 2.30–2.74 Å (uncounted ones from 2.76); Sc has 6 or 7 O at 2.05–2.47 Å; Al has 6 O at 1.83–1.99 Å.
Volume 9.92 Å³/atom. Energy +28.9 meV/atom.
By those neighbours, the Ce polyhedra share corners and edges with one another and form sheets; the Sc polyhedra share corners and edges with one another and form chains; the Al polyhedra share corners with one another and form a three-dimensional network. All the bonds between cations and anions together form a three-dimensional network.

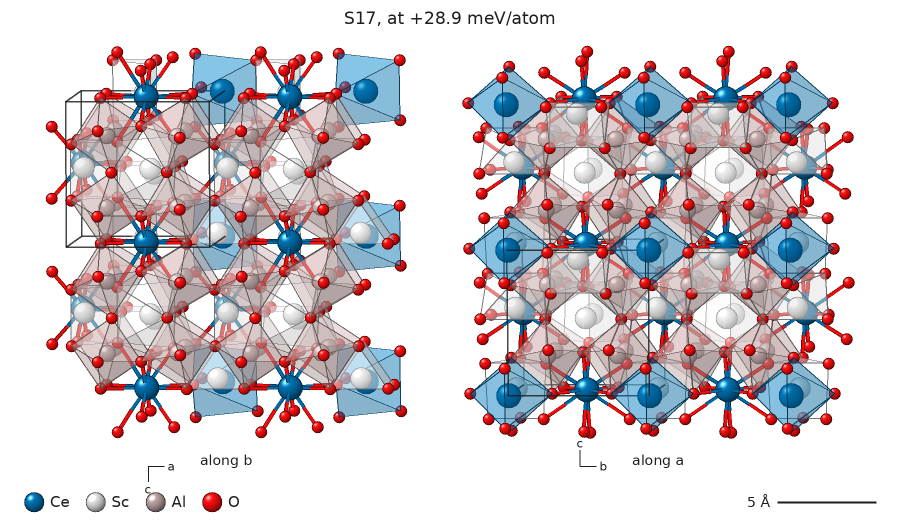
S17, at +28.9 meV/atom, seen along b (left) and along a (right), with its conventional cell outlined. Polyhedra are drawn round Ce, Sc and Al where four to nine neighbours enclose it.

S18, with 40 atoms in the cell that was calculated:
Cm; a 10.560, b 14.632, c 5.093, α 90.0, β 90.3, γ 90.0
Ce 4b 0.357 0.247 0.243
Ce 2a 0.640 0.000 0.744
Sc 4b 0.593 0.748 0.773
Sc 2a 0.156 0.000 0.733
Sc 2a 0.911 0.000 0.274
Sc 2a 0.408 0.000 0.267
Al 4b 0.877 0.121 0.756
Al 4b 0.126 0.879 0.246
Al 4b 0.627 0.126 0.250
Al 4b 0.372 0.124 0.748
O 4b 0.722 0.154 0.943
O 4b 0.524 0.408 0.546
O 4b 0.395 0.748 0.688
O 4b 0.781 0.099 0.444
O 4b 0.484 0.353 0.040
O 4b 0.631 0.252 0.367
O 4b 0.272 0.907 0.444
O 4b 0.221 0.850 0.936
O 4b 0.508 0.896 0.519
O 2a 0.609 0.000 0.192
O 2a 0.107 0.000 0.131
O 4b 0.487 0.857 0.022
O 2a 0.357 0.000 0.861
O 2a 0.859 0.000 0.877
Ce has 8 O at 2.29–2.64 Å; Sc has 6 O at 2.10–2.35 Å; Al has 6 O at 1.86–1.97 Å.
Volume 9.84 Å³/atom. Energy +29.5 meV/atom.
By those neighbours, the Ce polyhedra share corners with one another and form chains; the Sc polyhedra share corners and edges with one another and form isolated groups and chains; the Al polyhedra share corners with one another and form a three-dimensional network. All the bonds between cations and anions together form a three-dimensional network.

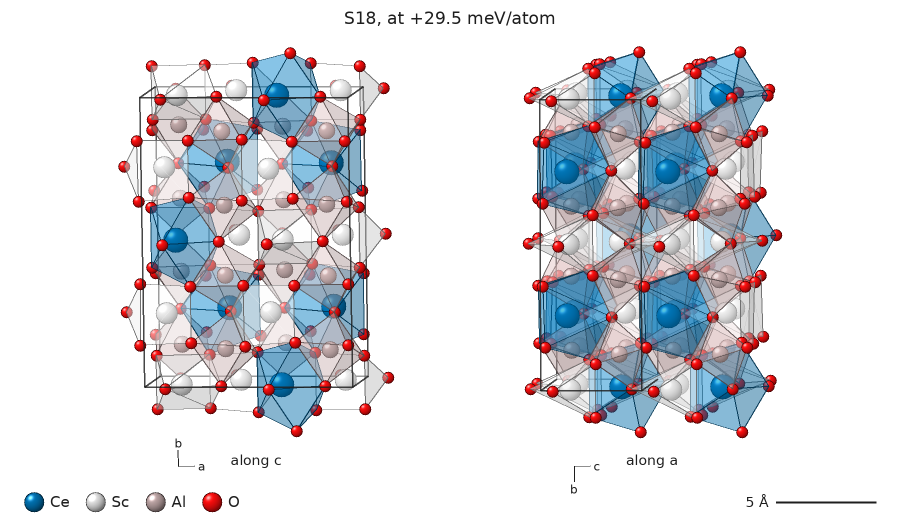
S18, at +29.5 meV/atom, seen along c (left) and along a (right), with its conventional cell outlined. Polyhedra are drawn round Ce, Sc and Al.

S19, with 40 atoms in the cell that was calculated:
P1; a 7.267, b 7.358, c 7.422, α 90.3, β 90.0, γ 90.2
Ce 0.997 0.001 0.499
Ce 0.985 0.985 0.003
Ce 0.501 0.506 0.005
Sc 0.994 0.505 0.574
Sc 0.000 0.449 0.017
Sc 0.451 0.517 0.501
Sc 0.499 0.000 0.941
Sc 0.500 0.065 0.491
Al 0.251 0.255 0.252
Al 0.747 0.257 0.749
Al 0.749 0.260 0.259
Al 0.251 0.255 0.753
Al 0.250 0.751 0.752
Al 0.741 0.744 0.744
Al 0.745 0.742 0.263
Al 0.250 0.751 0.253
O 0.500 0.302 0.699
O 0.220 0.501 0.187
O 0.809 0.291 0.505
O 0.304 0.003 0.703
O 0.000 0.226 0.206
O 0.714 0.003 0.313
O 0.697 0.206 0.000
O 0.693 0.002 0.705
O 0.283 0.005 0.316
O 0.214 0.686 0.504
O 0.803 0.501 0.805
O 0.998 0.793 0.756
O 0.292 0.807 0.001
O 0.999 0.789 0.237
O 0.000 0.219 0.789
O 0.304 0.207 0.000
O 0.500 0.297 0.313
O 0.497 0.695 0.290
O 0.495 0.689 0.724
O 0.700 0.802 0.999
O 0.206 0.308 0.504
O 0.782 0.501 0.186
O 0.197 0.502 0.805
O 0.786 0.689 0.504
Ce has 7 or 12 O at 2.26–2.81 Å (uncounted ones from 2.83); Sc has 6 or 7 O at 2.05–2.51 Å; Al has 6 O at 1.84–2.04 Å.
Volume 9.92 Å³/atom. Energy +29.6 meV/atom.
By those neighbours, the Ce polyhedra share corners and edges with one another and form a three-dimensional network; the Sc polyhedra share edges with one another and form isolated groups; the Al polyhedra share corners with one another and form a three-dimensional network. All the bonds between cations and anions together form a three-dimensional network.

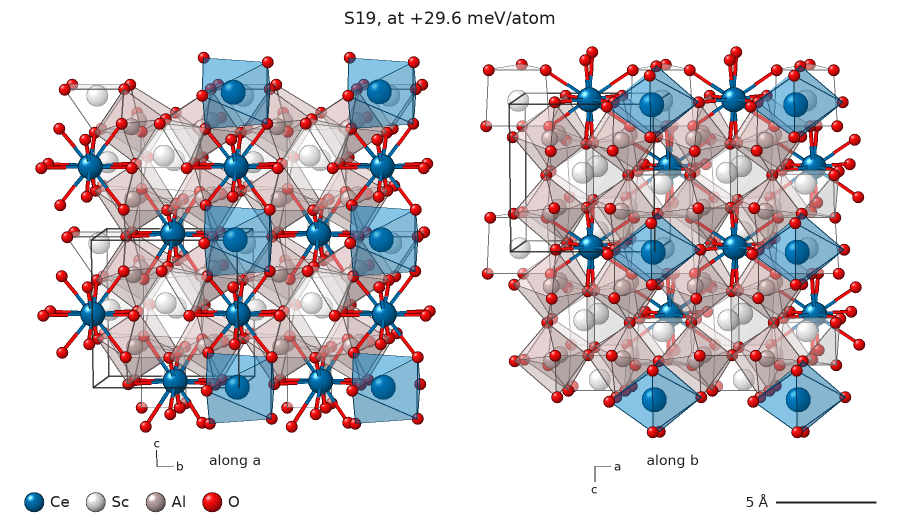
S19, at +29.6 meV/atom, seen along a (left) and along b (right), with its conventional cell outlined. Polyhedra are drawn round Ce, Sc and Al where four to nine neighbours enclose it.

S20, with 40 atoms in the cell that was calculated:
P1; a 7.311, b 7.316, c 7.388, α 90.2, β 90.1, γ 90.0
Ce 0.408 0.516 0.992
Ce 0.419 0.514 0.491
Ce 0.904 0.015 0.521
Sc 0.969 0.011 0.012
Sc 0.407 0.009 0.469
Sc 0.409 0.014 0.916
Sc 0.907 0.491 0.010
Sc 0.902 0.514 0.436
Al 0.149 0.757 0.749
Al 0.657 0.776 0.237
Al 0.664 0.266 0.757
Al 0.159 0.256 0.253
Al 0.667 0.762 0.759
Al 0.654 0.247 0.241
Al 0.151 0.271 0.749
Al 0.157 0.767 0.250
O 0.405 0.723 0.727
O 0.906 0.254 0.192
O 0.670 0.511 0.215
O 0.100 0.315 0.504
O 0.710 0.713 0.508
O 0.701 0.515 0.821
O 0.907 0.767 0.188
O 0.711 0.314 0.508
O 0.102 0.711 0.503
O 0.405 0.309 0.730
O 0.113 0.515 0.822
O 0.145 0.511 0.209
O 0.406 0.251 0.310
O 0.656 0.012 0.314
O 0.602 0.015 0.694
O 0.909 0.830 0.799
O 0.596 0.217 0.001
O 0.201 0.826 0.001
O 0.200 0.202 0.003
O 0.596 0.813 0.000
O 0.406 0.770 0.304
O 0.147 0.012 0.306
O 0.209 0.016 0.692
O 0.908 0.210 0.809
Ce has 9 or 10 O at 2.32–2.76 Å; Sc has 6 O at 2.06–2.45 Å (uncounted ones from 2.53); Al has 6 O at 1.81–2.09 Å.
Volume 9.88 Å³/atom. Energy +29.6 meV/atom.
By those neighbours, the Ce polyhedra share corners and edges with one another and form a three-dimensional network; the Sc polyhedra share corners and edges with one another and form chains; the Al polyhedra share corners with one another and form a three-dimensional network. All the bonds between cations and anions together form a three-dimensional network.

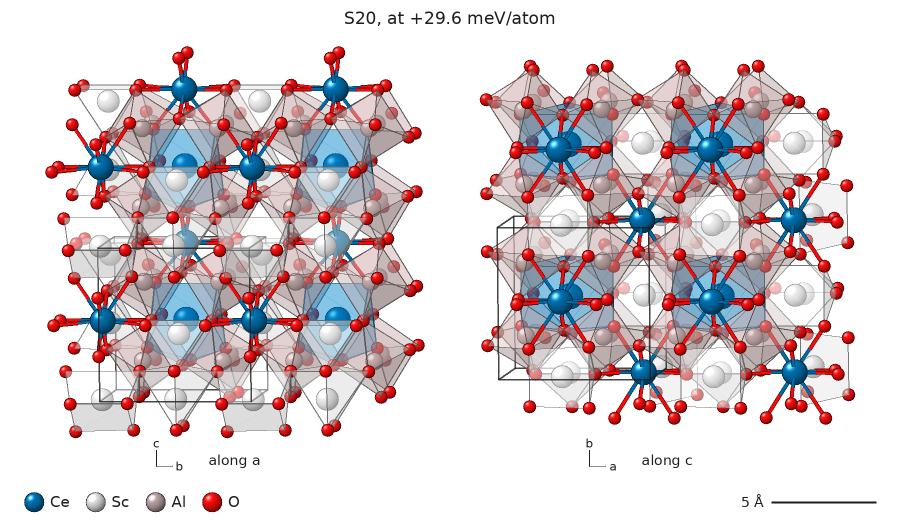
S20, at +29.6 meV/atom, seen along a (left) and along c (right), with its conventional cell outlined. Polyhedra are drawn round Ce, Sc and Al where four to nine neighbours enclose it.

S21, with 40 atoms in the cell that was calculated:
P1; a 6.663, b 7.887, c 9.419, α 101.9, β 100.5, γ 90.8
Ce 0.875 0.237 0.043
Ce 0.817 0.723 0.539
Ce 0.175 0.294 0.462
Sc 0.400 0.435 0.835
Sc 0.583 0.578 0.174
Sc 0.188 0.777 0.992
Sc 0.404 0.925 0.334
Sc 0.584 0.094 0.678
Al 0.394 0.130 0.020
Al 0.116 0.037 0.737
Al 0.880 0.960 0.265
Al 0.682 0.817 0.933
Al 0.309 0.701 0.590
Al 0.115 0.552 0.244
Al 0.873 0.479 0.771
Al 0.685 0.310 0.423
O 0.172 0.817 0.717
O 0.138 0.093 0.927
O 0.119 0.514 0.882
O 0.497 0.338 0.038
O 0.574 0.016 0.898
O 0.290 0.186 0.701
O 0.698 0.827 0.311
O 0.382 0.985 0.133
O 0.494 0.680 0.970
O 0.869 0.537 0.140
O 0.899 0.896 0.075
O 0.812 0.181 0.292
O 0.169 0.333 0.220
O 0.117 0.616 0.434
O 0.122 0.984 0.375
O 0.482 0.846 0.549
O 0.601 0.497 0.365
O 0.283 0.687 0.189
O 0.704 0.334 0.814
O 0.389 0.512 0.644
O 0.513 0.170 0.469
O 0.863 0.027 0.649
O 0.878 0.409 0.579
O 0.794 0.696 0.793
Ce has 8 O at 2.33–2.77 Å; Sc has 5 or 6 O at 1.99–2.34 Å; Al has 4 O at 1.73–1.91 Å.
Volume 11.89 Å³/atom. Energy +30.1 meV/atom.

S22, with 40 atoms in the cell that was calculated:
P1; a 5.132, b 5.272, c 14.727, α 88.9, β 89.9, γ 89.9
Ce 0.006 0.482 0.493
Ce 0.493 0.974 0.501
Ce 0.510 0.989 0.245
Sc 0.986 0.559 0.747
Sc 0.992 0.420 0.986
Sc 0.998 0.436 0.226
Sc 0.507 0.061 0.747
Sc 0.500 0.924 0.981
Al 0.006 0.002 0.369
Al 0.006 0.002 0.634
Al 0.000 0.989 0.874
Al 0.001 0.992 0.116
Al 0.499 0.501 0.367
Al 0.489 0.498 0.634
Al 0.494 0.491 0.874
Al 0.504 0.509 0.117
O 0.736 0.774 0.364
O 0.111 0.947 0.757
O 0.889 0.025 0.994
O 0.280 0.230 0.388
O 0.061 0.034 0.242
O 0.701 0.793 0.659
O 0.680 0.810 0.846
O 0.802 0.712 0.148
O 0.240 0.741 0.388
O 0.193 0.695 0.616
O 0.191 0.689 0.907
O 0.312 0.821 0.097
O 0.552 0.499 0.506
O 0.383 0.451 0.757
O 0.609 0.534 0.993
O 0.399 0.510 0.242
O 0.949 0.016 0.505
O 0.303 0.194 0.620
O 0.301 0.191 0.906
O 0.200 0.318 0.099
O 0.783 0.289 0.348
O 0.794 0.292 0.661
O 0.812 0.308 0.848
O 0.726 0.237 0.139
Ce has 7 to 9 O at 2.31–2.79 Å (uncounted ones from 2.80); Sc has 6 or 7 O at 2.02–2.53 Å; Al has 6 O at 1.83–2.08 Å.
Volume 9.96 Å³/atom. Energy +30.1 meV/atom.

S23, with 40 atoms in the cell that was calculated:
P1; a 5.095, b 5.276, c 14.661, α 89.7, β 90.0, γ 89.7
Ce 0.010 0.468 0.746
Ce 0.986 0.545 0.005
Ce 0.512 0.033 0.501
Sc 0.980 0.561 0.494
Sc 0.014 0.430 0.255
Sc 0.481 0.941 0.757
Sc 0.514 0.062 0.000
Sc 0.480 0.931 0.247
Al 0.998 0.993 0.371
Al 0.007 0.998 0.624
Al 0.997 0.005 0.877
Al 0.988 0.002 0.131
Al 0.505 0.495 0.371
Al 0.506 0.501 0.624
Al 0.497 0.500 0.877
Al 0.496 0.494 0.131
O 0.069 0.958 0.496
O 0.888 0.008 0.749
O 0.108 0.996 0.006
O 0.877 0.041 0.253
O 0.308 0.193 0.344
O 0.313 0.203 0.653
O 0.297 0.200 0.851
O 0.284 0.206 0.161
O 0.815 0.307 0.399
O 0.812 0.296 0.597
O 0.787 0.288 0.896
O 0.780 0.284 0.106
O 0.386 0.484 0.498
O 0.565 0.544 0.753
O 0.430 0.456 0.003
O 0.616 0.543 0.249
O 0.713 0.779 0.396
O 0.745 0.760 0.601
O 0.694 0.808 0.903
O 0.675 0.812 0.101
O 0.205 0.698 0.343
O 0.244 0.738 0.647
O 0.208 0.719 0.858
O 0.186 0.697 0.158
Ce has 8 O at 2.28–2.66 Å; Sc has 6 or 7 O at 2.10–2.50 Å (uncounted ones from 2.55); Al has 6 O at 1.85–1.97 Å.
Volume 9.85 Å³/atom. Energy +30.7 meV/atom.

S24, with 40 atoms in the cell that was calculated:
P1; a 5.136, b 5.258, c 14.763, α 89.6, β 90.0, γ 89.9
Ce 0.978 0.526 0.507
Ce 0.462 0.018 0.500
Ce 0.477 0.011 0.754
Sc 0.980 0.610 0.260
Sc 0.989 0.585 0.008
Sc 0.972 0.458 0.773
Sc 0.460 0.109 0.258
Sc 0.453 0.090 0.008
Al 0.975 0.036 0.632
Al 0.972 0.056 0.366
Al 0.963 0.028 0.121
Al 0.967 0.021 0.885
Al 0.470 0.535 0.634
Al 0.468 0.551 0.366
Al 0.479 0.533 0.122
Al 0.480 0.535 0.884
O 0.171 0.753 0.385
O 0.764 0.345 0.340
O 0.850 0.973 0.001
O 0.031 0.060 0.758
O 0.706 0.808 0.635
O 0.673 0.846 0.342
O 0.648 0.197 0.144
O 0.687 0.244 0.859
O 0.249 0.266 0.612
O 0.918 0.059 0.495
O 0.172 0.309 0.089
O 0.169 0.333 0.905
O 0.524 0.542 0.494
O 0.367 0.515 0.242
O 0.589 0.482 0.003
O 0.369 0.539 0.758
O 0.211 0.777 0.612
O 0.267 0.253 0.381
O 0.267 0.811 0.090
O 0.280 0.836 0.907
O 0.753 0.321 0.652
O 0.072 0.013 0.243
O 0.793 0.697 0.146
O 0.780 0.723 0.851
Ce has 7 to 10 O at 2.26–2.80 Å (uncounted ones from 2.74); Sc has 6 or 7 O at 1.99–2.49 Å; Al has 6 O at 1.83–2.08 Å.
Volume 9.96 Å³/atom. Energy +31.8 meV/atom.

S25, with 40 atoms in the cell that was calculated:
Cm; a 10.203, b 14.651, c 5.273, α 90.0, β 90.2, γ 90.0
Ce 4b 0.621 0.750 0.715
Ce 2a 0.875 0.000 0.278
Sc 2a 0.138 0.000 0.829
Sc 4b 0.387 0.248 0.187
Sc 2a 0.364 0.000 0.313
Sc 2a 0.633 0.000 0.810
Al 4b 0.619 0.122 0.250
Al 4b 0.377 0.878 0.752
Al 4b 0.875 0.123 0.748
Al 4b 0.130 0.124 0.257
O 2a 0.435 0.000 0.700
O 4b 0.343 0.750 0.792
O 4b 0.757 0.901 0.019
O 4b 0.517 0.358 0.976
O 4b 0.515 0.148 0.970
O 4b 0.276 0.095 0.047
O 2a 0.565 0.000 0.208
O 4b 0.684 0.251 0.262
O 2a 0.096 0.000 0.224
O 4b 0.468 0.152 0.443
O 4b 0.720 0.097 0.545
O 4b 0.472 0.348 0.447
O 4b 0.225 0.905 0.561
O 2a 0.933 0.000 0.734
Ce has 8 O at 2.27–2.63 Å; Sc has 6 or 8 O at 2.10–2.55 Å (uncounted ones from 2.56); Al has 6 O at 1.85–2.01 Å.
Volume 9.85 Å³/atom. Energy +31.8 meV/atom.

S26, with 40 atoms in the cell that was calculated:
Cm; a 10.145, b 14.760, c 5.261, α 90.0, β 90.2, γ 90.0
Ce 2a 0.135 0.000 0.796
Ce 2a 0.873 0.000 0.292
Ce 2a 0.626 0.000 0.789
Sc 4b 0.618 0.749 0.680
Sc 4b 0.383 0.250 0.188
Sc 2a 0.362 0.000 0.309
Al 4b 0.623 0.131 0.248
Al 4b 0.374 0.869 0.750
Al 4b 0.371 0.630 0.753
Al 4b 0.133 0.130 0.253
O 2a 0.403 0.000 0.702
O 4b 0.318 0.750 0.800
O 4b 0.769 0.893 0.047
O 4b 0.526 0.347 0.958
O 4b 0.525 0.158 0.948
O 4b 0.287 0.101 0.065
O 2a 0.565 0.000 0.240
O 4b 0.683 0.251 0.288
O 2a 0.099 0.000 0.256
O 4b 0.477 0.160 0.454
O 4b 0.725 0.109 0.543
O 4b 0.477 0.345 0.458
O 4b 0.227 0.888 0.553
O 2a 0.906 0.000 0.748
Ce has 8 O at 2.29–2.69 Å (uncounted ones from 2.77); Sc has 6 or 8 O at 2.10–2.51 Å; Al has 6 O at 1.84–2.03 Å.
Volume 9.85 Å³/atom. Energy +31.9 meV/atom.

S27, with 40 atoms in the cell that was calculated:
Cm; a 10.533, b 14.745, c 5.072, α 90.0, β 90.3, γ 90.0
Ce 2a 0.602 0.000 0.927
Ce 2a 0.852 0.000 0.409
Ce 2a 0.106 0.000 0.933
Sc 4b 0.301 0.250 0.433
Sc 4b 0.548 0.252 0.904
Sc 2a 0.366 0.000 0.394
Al 4b 0.832 0.868 0.927
Al 4b 0.581 0.133 0.413
Al 4b 0.334 0.129 0.920
Al 4b 0.586 0.629 0.415
O 4b 0.684 0.844 0.716
O 4b 0.477 0.105 0.128
O 4b 0.730 0.889 0.218
O 4b 0.436 0.158 0.623
O 2a 0.332 0.000 0.799
O 4b 0.607 0.252 0.304
O 4b 0.434 0.344 0.624
O 4b 0.353 0.248 0.034
O 2a 0.570 0.000 0.477
O 4b 0.184 0.844 0.723
O 4b 0.483 0.612 0.120
O 4b 0.241 0.902 0.231
O 2a 0.830 0.000 0.864
O 2a 0.072 0.000 0.483
Ce has 8 O at 2.28–2.69 Å (uncounted ones from 2.77); Sc has 6 or 7 O at 2.09–2.43 Å; Al has 6 O at 1.85–1.99 Å.
Volume 9.85 Å³/atom. Energy +32.4 meV/atom.

S28, with 40 atoms in the cell that was calculated:
P1; a 5.090, b 9.002, c 9.045, α 108.4, β 90.1, γ 90.1
Ce 0.239 0.527 0.099
Ce 0.743 0.047 0.137
Ce 0.263 0.307 0.392
Sc 0.232 0.003 0.587
Sc 0.768 0.257 0.834
Sc 0.765 0.752 0.347
Sc 0.729 0.569 0.656
Sc 0.269 0.826 0.898
Al 0.746 0.159 0.502
Al 0.258 0.168 0.985
Al 0.751 0.412 0.245
Al 0.249 0.414 0.745
Al 0.245 0.663 0.504
Al 0.744 0.663 0.992
Al 0.248 0.909 0.250
Al 0.747 0.914 0.740
O 0.956 0.985 0.385
O 0.555 0.544 0.430
O 0.632 0.059 0.643
O 0.687 0.559 0.143
O 0.445 0.596 0.859
O 0.050 0.041 0.814
O 0.371 0.307 0.880
O 0.357 0.795 0.385
O 0.458 0.295 0.157
O 0.006 0.765 0.133
O 0.945 0.796 0.567
O 0.561 0.345 0.624
O 0.538 0.030 0.907
O 0.936 0.484 0.868
O 0.125 0.524 0.611
O 0.193 0.031 0.109
O 0.038 0.543 0.334
O 0.454 0.069 0.379
O 0.862 0.776 0.855
O 0.814 0.270 0.357
O 0.052 0.229 0.627
O 0.442 0.785 0.676
O 0.505 0.814 0.104
O 0.951 0.286 0.062
Ce has 8 O at 2.29–2.71 Å; Sc has 6 or 7 O at 2.08–2.47 Å (uncounted ones from 2.51); Al has 6 O at 1.85–1.99 Å.
Volume 9.83 Å³/atom. Energy +32.4 meV/atom.

The lowest state's formation energy from the elements is -3.655 eV per atom. It lies at +45.3 meV/atom against the lowest mixture of the competing phases that were tried.
